# Inelastic neutron scattering: Tb2H5Cl, polymorph S1

The nominal charges in Tb2H5Cl are Tb +3, H -1 and Cl -1.

The phonons here are calculated in the learned interatomic potential that was used for the structure search.

A neutron that creates a phonon loses that phonon's energy, so the scattering at each momentum transfer Q maps the spectrum. For one mode of angular frequency ω and eigenvector e, the strength is |Σ b·exp(−Q·U·Q/2)·(Q·e)/√m|²·(n + 1)·ħ/(2ω). Σ runs over the primitive cell's N atoms, b is the natural element's coherent scattering length in pymatgen's table, U the atom's mean square displacement, m its mass and n the mode's occupation. The dynamical matrix is taken at Q with the atoms' positions in its phases, so e already holds the phase factor through which the atoms interfere. S(Q, E) is the sum of the strengths in an energy bin, averaged over the directions of Q, and divided by N and by the bin's width. Modes under 0.1 THz are left out.

## Polymorph S1

The phonons are the learned potential's, from a supercell of 3408 atoms. In each of 40 shells of Q, 0.25 1/Å thick, 100 vectors were drawn at random. The table gives S(Q, E) in thousandths of fm² per meV and atom, averaged over ranges of Q in 1/Å. Empty rows are skipped. Below the optical modes the scattering comes from few of the vectors, and is the least sure. Warming fills the low modes, but its thermal factor also weakens every one-phonon line, so the warm spectrum can lie under the cold one at high energies.

| Energy (meV) | 20 K, Q 0 to 2 | 20 K, Q 2 to 4 | 20 K, Q 4 to 6 | 20 K, Q 6 to 8 | 20 K, Q 8 to 10 | 300 K, Q 2 to 10 |
| --- | --- | --- | --- | --- | --- | --- |
| 0.0 to 2.6 | 0.4 | 4.2 | 14.3 | 8.3 | 15.8 | 85.5 |
| 2.6 to 5.2 | 0.5 | 6.3 | 11.2 | 21.7 | 40.6 | 96.5 |
| 5.2 to 7.7 | 0.8 | 10.5 | 18.4 | 38.1 | 56.6 | 99.4 |
| 7.7 to 10.3 | 1.9 | 18.0 | 42.1 | 78.3 | 101.0 | 149.3 |
| 10.3 to 12.9 | 2.8 | 23.9 | 64.4 | 100.2 | 150.8 | 173.8 |
| 12.9 to 15.5 | 2.1 | 18.1 | 48.4 | 77.1 | 125.1 | 120.9 |
| 15.5 to 18.1 | 1.2 | 10.5 | 28.4 | 43.8 | 76.5 | 62.7 |
| 18.1 to 20.7 | 2.8 | 19.3 | 49.7 | 87.6 | 129.1 | 95.2 |
| 20.7 to 23.2 | 5.2 | 31.1 | 81.6 | 139.3 | 213.1 | 143.4 |
| 23.2 to 25.8 | 4.4 | 21.0 | 59.0 | 108.5 | 153.8 | 96.9 |
| 28.4 to 31.0 | 3.0 | 17.2 | 44.4 | 84.0 | 132.3 | 71.6 |
| 31.0 to 33.6 | 0.8 | 6.0 | 15.1 | 27.8 | 36.2 | 21.4 |
| 33.6 to 36.1 | 0.2 | 2.1 | 3.4 | 5.0 | 6.6 | 4.1 |
| 36.1 to 38.7 | 0.0 | 0.9 | 2.1 | 2.3 | 1.8 | 1.6 |
| 38.7 to 41.3 | 0.0 | 1.2 | 1.7 | 1.9 | 1.4 | 1.3 |
| 41.3 to 43.9 | 0.1 | 3.2 | 5.2 | 5.4 | 6.3 | 4.3 |
| 43.9 to 46.5 | 0.2 | 5.6 | 10.7 | 9.3 | 9.6 | 7.6 |
| 46.5 to 49.1 | 0.4 | 8.5 | 14.5 | 14.6 | 12.1 | 10.4 |
| 49.1 to 51.6 | 0.5 | 10.4 | 15.4 | 17.9 | 14.9 | 12.1 |
| 51.6 to 54.2 | 0.6 | 10.8 | 19.1 | 18.2 | 14.7 | 12.7 |
| 54.2 to 56.8 | 0.2 | 3.8 | 5.1 | 7.0 | 6.2 | 4.4 |
| 56.8 to 59.4 | 0.2 | 2.2 | 3.0 | 3.1 | 2.7 | 2.2 |
| 59.4 to 62.0 | 0.1 | 2.4 | 3.5 | 3.4 | 2.8 | 2.6 |
| 62.0 to 64.6 | 0.2 | 3.9 | 6.1 | 6.2 | 5.2 | 4.4 |
| 64.6 to 67.1 | 0.8 | 10.5 | 18.7 | 21.6 | 19.6 | 14.3 |
| 67.1 to 69.7 | 0.4 | 4.8 | 7.4 | 9.5 | 7.3 | 5.9 |
| 69.7 to 72.3 | 0.7 | 7.7 | 12.4 | 16.8 | 16.6 | 11.0 |
| 72.3 to 74.9 | 1.1 | 11.5 | 20.1 | 26.4 | 24.0 | 16.8 |
| 74.9 to 77.5 | 1.0 | 11.2 | 17.1 | 20.7 | 20.3 | 14.3 |
| 77.5 to 80.0 | 0.6 | 5.6 | 8.7 | 11.1 | 9.7 | 7.1 |
| 80.0 to 82.6 | 0.8 | 9.3 | 17.0 | 19.7 | 16.9 | 13.1 |
| 82.6 to 85.2 | 1.7 | 19.7 | 29.4 | 34.4 | 30.0 | 23.9 |
| 85.2 to 87.8 | 0.7 | 7.8 | 12.2 | 13.7 | 12.9 | 9.8 |
| 87.8 to 90.4 | 1.3 | 19.5 | 30.6 | 37.0 | 35.4 | 26.4 |
| 90.4 to 93.0 | 0.9 | 11.3 | 18.1 | 21.4 | 22.2 | 15.6 |
| 93.0 to 95.5 | 1.5 | 11.5 | 20.8 | 25.9 | 22.6 | 17.1 |
| 95.5 to 98.1 | 1.8 | 15.1 | 28.2 | 32.5 | 28.6 | 22.1 |
| 98.1 to 100.7 | 1.5 | 11.5 | 20.6 | 24.7 | 23.6 | 16.8 |
| 100.7 to 103.3 | 1.0 | 8.4 | 15.7 | 20.5 | 19.1 | 13.9 |
| 103.3 to 105.9 | 0.5 | 5.4 | 10.2 | 11.7 | 10.2 | 8.2 |
| 105.9 to 108.4 | 1.0 | 9.7 | 20.4 | 24.7 | 21.9 | 16.6 |
| 108.4 to 111.0 | 0.8 | 7.6 | 15.1 | 17.9 | 16.7 | 12.5 |
| 111.0 to 113.6 | 2.0 | 14.7 | 30.3 | 39.4 | 35.1 | 25.9 |
| 113.6 to 116.2 | 2.3 | 14.2 | 27.2 | 34.3 | 31.3 | 23.4 |
| 116.2 to 118.8 | 2.6 | 15.6 | 32.1 | 38.0 | 34.8 | 26.3 |
| 118.8 to 121.4 | 2.2 | 11.3 | 23.1 | 27.9 | 25.3 | 18.9 |
| 121.4 to 123.9 | 3.6 | 15.9 | 32.4 | 43.4 | 36.7 | 27.7 |
| 123.9 to 126.5 | 3.5 | 10.4 | 26.4 | 32.5 | 28.5 | 21.0 |
| 126.5 to 129.1 | 0.9 | 2.0 | 5.9 | 7.2 | 6.7 | 4.6 |
| 131.7 to 134.3 | 0.2 | 1.1 | 2.4 | 3.4 | 3.9 | 2.3 |
| 134.3 to 136.9 | 2.2 | 12.0 | 21.4 | 35.2 | 30.3 | 21.2 |
| 136.9 to 139.4 | 0.4 | 1.6 | 4.3 | 6.8 | 6.1 | 4.0 |
| 139.4 to 142.0 | 1.1 | 7.2 | 18.4 | 25.5 | 22.0 | 15.7 |
| 142.0 to 144.6 | 1.3 | 11.0 | 19.8 | 30.7 | 31.6 | 19.9 |
| 144.6 to 147.2 | 1.0 | 5.7 | 12.8 | 18.7 | 17.7 | 11.7 |
| 147.2 to 149.8 | 1.6 | 10.7 | 18.2 | 24.5 | 23.0 | 16.5 |
| 149.8 to 152.3 | 0.2 | 1.0 | 1.7 | 1.9 | 1.4 | 1.3 |
| 152.3 to 154.9 | 0.0 | 0.0 | 0.0 | 0.1 | 0.0 | 0.0 |
| 154.9 to 157.5 | 1.7 | 10.1 | 26.8 | 30.6 | 32.0 | 21.0 |
| 157.5 to 160.1 | 2.7 | 8.8 | 21.2 | 25.6 | 27.1 | 17.5 |
| 160.1 to 162.7 | 0.2 | 1.4 | 2.8 | 3.7 | 3.0 | 2.3 |
| 162.7 to 165.3 | 4.3 | 20.8 | 47.4 | 59.6 | 57.0 | 38.9 |
| 165.3 to 167.8 | 3.3 | 19.7 | 41.6 | 51.2 | 49.4 | 33.4 |
| 167.8 to 170.4 | 1.9 | 9.4 | 19.7 | 23.3 | 24.3 | 15.8 |
| 170.4 to 173.0 | 4.3 | 13.1 | 33.9 | 43.3 | 40.0 | 26.9 |
| 173.0 to 175.6 | 4.7 | 17.0 | 41.3 | 54.2 | 51.9 | 33.9 |
| 175.6 to 178.2 | 0.4 | 1.8 | 3.8 | 4.8 | 3.9 | 2.9 |

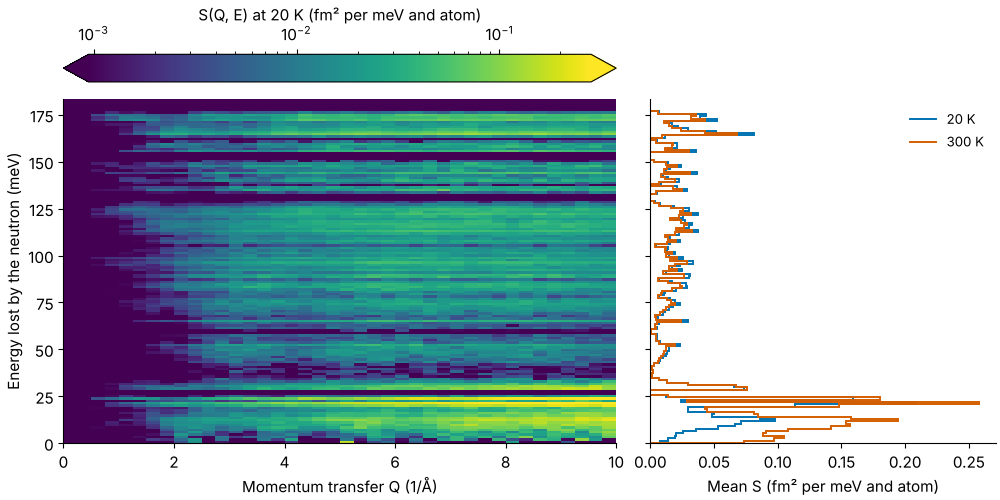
The coherent one-phonon scattering by a powder of S1 at 20 K (left, on a logarithmic scale), and its mean over Q from 2 to 10 1/Å at two temperatures (right). The speckle comes from sampling 100 vectors in each shell of Q.

These are the peaks of the mean spectrum at 20 K. A peak is a bin, 1.29 meV wide, that stands over three combined standard errors above the dip between it and any higher one. The search starts after the first bin that lies wholly above 0.1 THz, and at most the ten highest are listed.

| Energy (meV) | THz | S (fm² per meV and atom) | Standard error of S over ten batches of directions |
| --- | --- | --- | --- |
| 12.3 | 2.97 | 0.0982 | ±0.0016 |
| 21.3 | 5.15 | 0.2086 | ±0.0044 |
| 23.9 | 5.78 | 0.1588 | ±0.0041 |
| 29.0 | 7.02 | 0.0733 | ±0.0018 |
| 113.0 | 27.32 | 0.0372 | ±0.0007 |
| 122.0 | 29.50 | 0.0371 | ±0.0005 |
| 144.0 | 34.81 | 0.0363 | ±0.0013 |
| 164.6 | 39.80 | 0.0813 | ±0.0015 |
| 172.4 | 41.68 | 0.0519 | ±0.0008 |
| 174.9 | 42.30 | 0.0434 | ±0.0013 |

## Limits

As a test, six supercells were drawn from the harmonic phonons' own distribution of displacements, with zero-point motion. This is the rms force that the harmonic constants miss in them, as a share of the whole, at the first of 100, 300 and 600 K where it passes 40%. The test's supercell is smaller than the phonons', and has harmonic constants of its own. A large share need not shift an element's mean frequency much.

| T (K) | All atoms of S1 | H | Cl | Tb |
| --- | --- | --- | --- | --- |
| 100 | 33% | 28% | 19% | 43% |

The bars cover the sampling alone. Incoherent scattering, absorption, scattering by several phonons and the modes' widths are left out, as is which Q and E an instrument can reach. For Tb in S1 43% of the rms force isn't harmonic at 100 K, so that element's motion is rough from there. No separate long-range electric term is added to the phonons, so the splitting of longitudinal from transverse optical modes is missing at Γ and rough near it. Ordinary hydrogen scatters mostly incoherently, so a measured spectrum would follow its own motion instead.
